# Raman spectra of a single crystal: RbMg2Tl4HgI10, polymorph F1

The nominal charges in RbMg2Tl4HgI10 are Rb +1, Mg +2, Tl +1, Hg +1 and I -1.

## Ordering F1-1 (P2)

It stands for 72% of the polymorph at 300 K. Its modes are its own, so what follows isn't averaged with other orderings.

The modes are from r²SCAN+rVV10, and the response to a field from r²SCAN, in our DFT code.

A single crystal shows a mode's Raman tensor entry by entry. With the laser polarised along i and the analyser along j, a line's area goes as the square of the entry ij, summed over a degenerate mode's partners, times (ν₀ − ν)⁴ (n + 1)/ν, as in a powder. So turning the crystal sorts the lines by symmetry. The tensors are those calculated for the Raman spectrum, in the Cartesian axes of the relaxed cell, and are printed in its log.

The largest area is that of the mode at 100 cm⁻¹ (A) in the geometry xx, where the squared entry is 21.5671 Å⁴/amu. With that as 100, at 532 nm and 300 K, the areas are:

| cm⁻¹ | Symmetry | xx | yy | zz | yz | xz | xy |
| --- | --- | --- | --- | --- | --- | --- | --- |
| 16.4 | B | 0.0 | 0.0 | 0.0 | 4.3 | 0.0 | 0.3 |
| 18.6 | B | 0.0 | 0.0 | 0.0 | 7.4 | 0.0 | 1.9 |
| 20.9 | B | 0.0 | 0.0 | 0.0 | 2.2 | 0.0 | 2.1 |
| 21.8 | B | 0.0 | 0.0 | 0.0 | 19.1 | 0.0 | 21.3 |
| 21.8 | A | 0.7 | 0.2 | 3.2 | 0.0 | 0.3 | 0.0 |
| 23.6 | B | 0.0 | 0.0 | 0.0 | 1.7 | 0.0 | 2.0 |
| 25.6 | B | 0.0 | 0.0 | 0.0 | 2.8 | 0.0 | 0.2 |
| 26.3 | A | 0.0 | 0.0 | 2.5 | 0.0 | 1.8 | 0.0 |
| 26.4 | B | 0.0 | 0.0 | 0.0 | 1.0 | 0.0 | 0.0 |
| 27.1 | B | 0.0 | 0.0 | 0.0 | 6.7 | 0.0 | 0.0 |
| 27.1 | A | 18.5 | 4.2 | 5.3 | 0.0 | 1.8 | 0.0 |
| 27.5 | A | 6.7 | 1.5 | 0.6 | 0.0 | 3.4 | 0.0 |
| 28.6 | A | 2.9 | 1.1 | 12.1 | 0.0 | 0.3 | 0.0 |
| 28.8 | B | 0.0 | 0.0 | 0.0 | 0.8 | 0.0 | 0.0 |
| 29.3 | B | 0.0 | 0.0 | 0.0 | 0.8 | 0.0 | 2.6 |
| 30.5 | B | 0.0 | 0.0 | 0.0 | 1.0 | 0.0 | 0.7 |
| 30.9 | B | 0.0 | 0.0 | 0.0 | 0.0 | 0.0 | 0.1 |
| 31.2 | A | 3.2 | 0.2 | 0.0 | 0.0 | 0.1 | 0.0 |
| 32.1 | B | 0.0 | 0.0 | 0.0 | 0.0 | 0.0 | 0.5 |
| 32.9 | A | 0.1 | 0.8 | 0.3 | 0.0 | 0.4 | 0.0 |
| 33.0 | B | 0.0 | 0.0 | 0.0 | 7.3 | 0.0 | 0.9 |
| 34.4 | A | 0.0 | 1.1 | 2.1 | 0.0 | 1.2 | 0.0 |
| 34.6 | B | 0.0 | 0.0 | 0.0 | 0.7 | 0.0 | 0.9 |
| 35.3 | A | 2.2 | 0.7 | 0.0 | 0.0 | 0.2 | 0.0 |
| 35.5 | B | 0.0 | 0.0 | 0.0 | 0.4 | 0.0 | 20.7 |
| 36.6 | A | 18.2 | 4.4 | 34.5 | 0.0 | 0.0 | 0.0 |
| 36.8 | B | 0.0 | 0.0 | 0.0 | 1.5 | 0.0 | 0.0 |
| 37.3 | B | 0.0 | 0.0 | 0.0 | 9.2 | 0.0 | 1.6 |
| 38.0 | B | 0.0 | 0.0 | 0.0 | 0.4 | 0.0 | 4.2 |
| 39.1 | A | 5.5 | 2.3 | 4.1 | 0.0 | 0.6 | 0.0 |
| 39.7 | A | 4.6 | 2.3 | 14.4 | 0.0 | 2.4 | 0.0 |
| 40.2 | B | 0.0 | 0.0 | 0.0 | 0.3 | 0.0 | 0.8 |
| 40.6 | A | 0.5 | 12.7 | 6.2 | 0.0 | 0.2 | 0.0 |
| 40.8 | B | 0.0 | 0.0 | 0.0 | 0.1 | 0.0 | 0.3 |
| 42.1 | B | 0.0 | 0.0 | 0.0 | 9.2 | 0.0 | 1.3 |
| 43.1 | A | 4.1 | 6.2 | 5.3 | 0.0 | 1.3 | 0.0 |
| 43.5 | B | 0.0 | 0.0 | 0.0 | 0.0 | 0.0 | 0.0 |
| 43.9 | A | 2.1 | 3.9 | 7.6 | 0.0 | 0.0 | 0.0 |
| 45.0 | B | 0.0 | 0.0 | 0.0 | 2.9 | 0.0 | 1.2 |
| 45.2 | A | 3.6 | 2.2 | 13.0 | 0.0 | 0.2 | 0.0 |
| 45.4 | A | 2.0 | 8.6 | 0.3 | 0.0 | 2.0 | 0.0 |
| 46.4 | B | 0.0 | 0.0 | 0.0 | 2.4 | 0.0 | 0.0 |
| 46.4 | A | 26.5 | 10.7 | 5.3 | 0.0 | 2.0 | 0.0 |
| 47.1 | B | 0.0 | 0.0 | 0.0 | 0.3 | 0.0 | 4.2 |
| 47.3 | A | 0.5 | 0.0 | 0.6 | 0.0 | 0.1 | 0.0 |
| 49.5 | B | 0.0 | 0.0 | 0.0 | 7.3 | 0.0 | 0.5 |
| 49.7 | A | 0.0 | 1.6 | 3.6 | 0.0 | 0.4 | 0.0 |
| 49.9 | B | 0.0 | 0.0 | 0.0 | 1.0 | 0.0 | 0.0 |
| 50.2 | B | 0.0 | 0.0 | 0.0 | 6.6 | 0.0 | 12.2 |
| 51.7 | A | 0.5 | 0.5 | 5.3 | 0.0 | 0.5 | 0.0 |
| 51.8 | B | 0.0 | 0.0 | 0.0 | 2.8 | 0.0 | 0.7 |
| 52.8 | A | 7.6 | 0.0 | 4.0 | 0.0 | 0.8 | 0.0 |
| 53.1 | B | 0.0 | 0.0 | 0.0 | 0.6 | 0.0 | 0.5 |
| 53.5 | A | 8.8 | 3.1 | 4.2 | 0.0 | 0.6 | 0.0 |
| 54.1 | B | 0.0 | 0.0 | 0.0 | 0.0 | 0.0 | 0.1 |
| 54.7 | A | 4.6 | 4.4 | 0.2 | 0.0 | 0.9 | 0.0 |
| 55.8 | A | 0.3 | 2.2 | 0.7 | 0.0 | 0.4 | 0.0 |
| 56.8 | B | 0.0 | 0.0 | 0.0 | 1.9 | 0.0 | 0.7 |
| 58.2 | B | 0.0 | 0.0 | 0.0 | 0.6 | 0.0 | 0.0 |
| 60.3 | A | 1.4 | 1.3 | 0.1 | 0.0 | 1.3 | 0.0 |
| 61.1 | A | 0.1 | 0.9 | 0.0 | 0.0 | 0.0 | 0.0 |
| 61.5 | B | 0.0 | 0.0 | 0.0 | 0.0 | 0.0 | 1.6 |
| 62.3 | A | 1.9 | 5.4 | 0.0 | 0.0 | 0.4 | 0.0 |
| 62.4 | B | 0.0 | 0.0 | 0.0 | 0.0 | 0.0 | 1.5 |
| 63.3 | A | 1.9 | 0.0 | 3.1 | 0.0 | 0.3 | 0.0 |
| 63.7 | B | 0.0 | 0.0 | 0.0 | 1.0 | 0.0 | 0.6 |
| 65.5 | B | 0.0 | 0.0 | 0.0 | 0.3 | 0.0 | 0.2 |
| 66.3 | A | 4.9 | 1.2 | 7.5 | 0.0 | 0.6 | 0.0 |
| 66.6 | B | 0.0 | 0.0 | 0.0 | 0.5 | 0.0 | 0.6 |
| 67.8 | A | 7.2 | 0.3 | 10.9 | 0.0 | 0.3 | 0.0 |
| 68.4 | B | 0.0 | 0.0 | 0.0 | 0.3 | 0.0 | 6.0 |
| 69.0 | B | 0.0 | 0.0 | 0.0 | 8.6 | 0.0 | 1.3 |
| 69.6 | B | 0.0 | 0.0 | 0.0 | 4.1 | 0.0 | 2.3 |
| 70.2 | A | 4.2 | 0.2 | 5.4 | 0.0 | 0.0 | 0.0 |
| 70.3 | B | 0.0 | 0.0 | 0.0 | 0.5 | 0.0 | 0.1 |
| 70.6 | A | 4.6 | 0.5 | 2.3 | 0.0 | 0.6 | 0.0 |
| 72.1 | A | 0.0 | 1.4 | 3.7 | 0.0 | 1.7 | 0.0 |
| 72.8 | B | 0.0 | 0.0 | 0.0 | 0.4 | 0.0 | 1.0 |
| 73.4 | A | 0.2 | 0.8 | 0.0 | 0.0 | 1.3 | 0.0 |
| 74.3 | A | 0.0 | 0.9 | 2.6 | 0.0 | 0.8 | 0.0 |
| 75.0 | B | 0.0 | 0.0 | 0.0 | 0.4 | 0.0 | 0.5 |
| 75.6 | A | 0.0 | 0.9 | 1.6 | 0.0 | 0.1 | 0.0 |
| 77.3 | A | 1.8 | 2.2 | 0.2 | 0.0 | 0.2 | 0.0 |
| 78.8 | A | 0.1 | 0.2 | 0.3 | 0.0 | 0.2 | 0.0 |
| 81.1 | B | 0.0 | 0.0 | 0.0 | 0.4 | 0.0 | 0.9 |
| 84.4 | A | 0.0 | 0.7 | 0.1 | 0.0 | 0.0 | 0.0 |
| 100.4 | A | 100.0 | 10.7 | 64.0 | 0.0 | 30.2 | 0.0 |
| 115.8 | A | 15.1 | 12.7 | 20.1 | 0.0 | 0.0 | 0.0 |
| 115.9 | B | 0.0 | 0.0 | 0.0 | 0.0 | 0.0 | 0.0 |
| 119.0 | B | 0.0 | 0.0 | 0.0 | 0.2 | 0.0 | 0.3 |
| 119.5 | A | 7.7 | 5.6 | 3.6 | 0.0 | 0.4 | 0.0 |
| 139.4 | B | 0.0 | 0.0 | 0.0 | 0.0 | 0.0 | 0.1 |
| 192.5 | A | 1.2 | 2.1 | 1.7 | 0.0 | 0.0 | 0.0 |
| 228.9 | B | 0.0 | 0.0 | 0.0 | 0.3 | 0.0 | 0.1 |
| 230.6 | A | 0.5 | 0.3 | 0.0 | 0.0 | 0.1 | 0.0 |
| 231.3 | B | 0.0 | 0.0 | 0.0 | 0.0 | 0.0 | 0.0 |
| 236.7 | A | 0.0 | 0.5 | 0.3 | 0.0 | 0.1 | 0.0 |
| 247.6 | B | 0.0 | 0.0 | 0.0 | 0.0 | 0.0 | 0.0 |
| 249.8 | A | 0.6 | 2.2 | 0.6 | 0.0 | 0.4 | 0.0 |
| 253.1 | B | 0.0 | 0.0 | 0.0 | 0.1 | 0.0 | 0.3 |
| 257.8 | A | 0.1 | 0.4 | 2.0 | 0.0 | 0.0 | 0.0 |
| 278.1 | A | 0.1 | 0.0 | 0.1 | 0.0 | 0.1 | 0.0 |
| 278.5 | B | 0.0 | 0.0 | 0.0 | 0.2 | 0.0 | 0.2 |
| 284.0 | A | 0.0 | 0.0 | 0.2 | 0.0 | 0.0 | 0.0 |
| 284.2 | B | 0.0 | 0.0 | 0.0 | 0.2 | 0.0 | 0.4 |

The polar modes' values are for transverse waves, and a geometry that makes a longitudinal or an oblique wave would shift them.

The Raman tensors are static ones, which hold for a laser well below the crystal's electronic transitions. On its k-mesh, r²SCAN+rVV10 gives a gap of 2.56 eV and a smallest direct gap of 2.58 eV. The r²SCAN run for the field gives a gap of 2.42 eV on its own mesh. The laser's 2.33 eV is 0.09 eV below the smallest calculated gap, where the approach to resonance can already strengthen some lines more than others.

These gaps are only a guide to where absorption starts, since semilocal functionals tend to make gaps too small, a k-mesh can miss the band edges, and excitons are left out. The modes' frequencies and symmetries don't depend on the laser, but the strengths are those of scattering far from resonance, and a spectrum measured with this laser may have different ones.

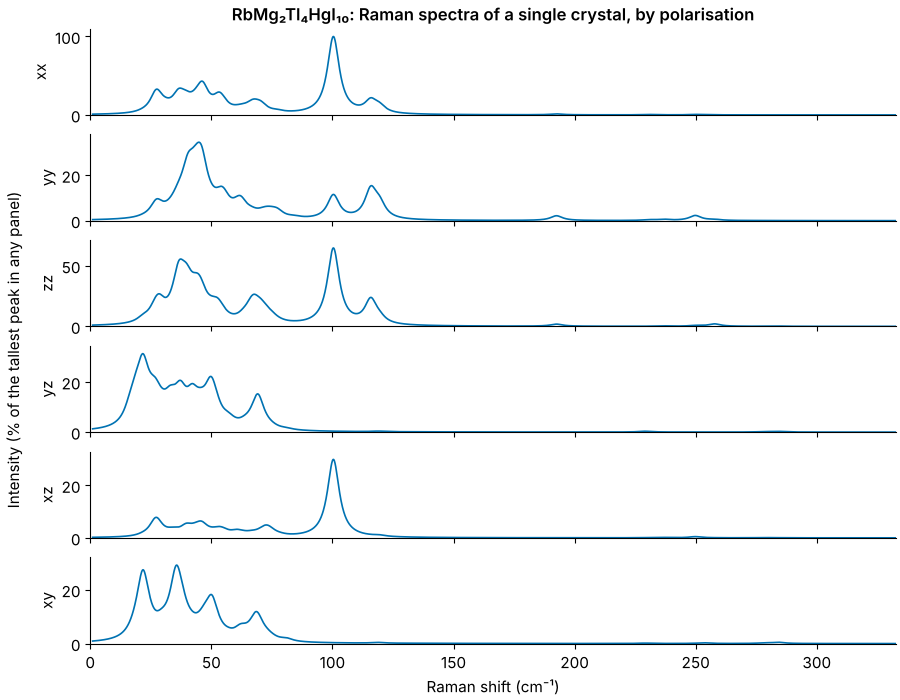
The Raman spectra of a single crystal of ordering F1-1 (P2) at 532 nm and 300 K, with resonance left out. Each panel's two letters are the Cartesian axes along which the incoming and the scattered light are polarised, and each has its own scale. Lines are drawn 6 cm⁻¹ wide.

## Ordering F1-2 (P1)

It stands for 27% of the polymorph at 300 K. Its modes are its own, so what follows isn't averaged with other orderings.

The modes are from r²SCAN+rVV10, and the response to a field from r²SCAN, in our DFT code. The mode at 6.8i cm⁻¹ (A) is imaginary by more than its noise of 0.6 cm⁻¹. The energy falls along an imaginary mode, so by these force constants the relaxed structure is a saddle point and not a minimum. A harmonic calculation doesn't tell how far the atoms would move, or whether thermal or zero-point motion would keep this structure on average. There is no test on a finer k-mesh or at a higher cutoff of the mode at 6.8i cm⁻¹ (A). Such modes are left out below.

A single crystal shows a mode's Raman tensor entry by entry. With the laser polarised along i and the analyser along j, a line's area goes as the square of the entry ij, summed over a degenerate mode's partners, times (ν₀ − ν)⁴ (n + 1)/ν, as in a powder. The tensors are those calculated for the Raman spectrum, in the Cartesian axes of the relaxed cell, and are printed in its log.

The largest area is that of the mode at 98 cm⁻¹ (A) in the geometry xx, where the squared entry is 14.4947 Å⁴/amu. With that as 100, at 532 nm and 300 K, the areas are:

| cm⁻¹ | Symmetry | xx | yy | zz | yz | xz | xy |
| --- | --- | --- | --- | --- | --- | --- | --- |
| 18.8 | A | 0.0 | 0.0 | 0.0 | 1.4 | 0.0 | 0.0 |
| 19.9 | A | 0.0 | 0.0 | 0.0 | 9.3 | 0.1 | 0.0 |
| 21.0 | A | 1.2 | 12.9 | 3.7 | 0.0 | 0.0 | 3.2 |
| 23.8 | A | 0.0 | 0.0 | 0.0 | 26.8 | 26.0 | 0.0 |
| 24.3 | A | 0.0 | 0.0 | 0.0 | 1.6 | 0.0 | 0.0 |
| 25.6 | A | 1.6 | 0.0 | 6.8 | 0.0 | 0.0 | 1.7 |
| 26.8 | A | 0.1 | 0.0 | 0.0 | 5.2 | 0.2 | 0.0 |
| 27.0 | A | 0.1 | 0.0 | 0.0 | 1.0 | 0.3 | 0.0 |
| 27.4 | A | 26.6 | 7.7 | 0.1 | 0.3 | 0.0 | 3.3 |
| 27.6 | A | 1.1 | 0.3 | 0.0 | 1.9 | 0.5 | 0.2 |
| 27.9 | A | 0.0 | 0.1 | 0.0 | 2.1 | 6.1 | 0.0 |
| 28.0 | A | 6.2 | 16.2 | 1.8 | 0.0 | 0.0 | 0.1 |
| 28.6 | A | 0.0 | 0.0 | 0.0 | 4.4 | 1.7 | 0.0 |
| 28.9 | A | 1.5 | 5.4 | 8.0 | 0.1 | 0.0 | 2.0 |
| 31.1 | A | 0.0 | 0.0 | 0.0 | 0.5 | 0.4 | 0.0 |
| 31.5 | A | 13.6 | 5.0 | 0.1 | 0.0 | 0.0 | 0.7 |
| 32.1 | A | 0.2 | 0.0 | 0.0 | 0.6 | 2.8 | 0.0 |
| 32.4 | A | 8.9 | 0.8 | 1.4 | 0.1 | 0.5 | 1.4 |
| 32.5 | A | 0.5 | 0.0 | 0.1 | 3.9 | 4.8 | 0.1 |
| 32.7 | A | 0.0 | 0.0 | 0.0 | 0.3 | 0.0 | 0.0 |
| 34.5 | A | 4.6 | 6.6 | 11.0 | 0.0 | 0.0 | 0.5 |
| 35.2 | A | 4.4 | 0.3 | 1.1 | 0.5 | 0.4 | 0.0 |
| 35.4 | A | 0.2 | 0.1 | 0.1 | 7.3 | 5.6 | 0.0 |
| 36.1 | A | 0.0 | 0.0 | 0.0 | 0.0 | 2.8 | 0.0 |
| 36.4 | A | 0.0 | 0.0 | 0.0 | 1.1 | 7.1 | 0.0 |
| 36.8 | A | 14.9 | 23.5 | 2.8 | 0.0 | 0.0 | 0.1 |
| 38.6 | A | 0.0 | 0.1 | 0.0 | 18.8 | 12.8 | 0.0 |
| 39.3 | A | 9.5 | 15.2 | 5.5 | 0.0 | 0.0 | 1.1 |
| 39.8 | A | 0.1 | 0.1 | 0.0 | 4.3 | 0.4 | 0.0 |
| 40.1 | A | 4.4 | 1.2 | 2.3 | 0.0 | 0.0 | 3.0 |
| 40.2 | A | 0.0 | 0.0 | 0.0 | 5.1 | 5.8 | 0.0 |
| 40.6 | A | 3.8 | 11.3 | 22.5 | 0.0 | 0.0 | 1.3 |
| 41.4 | A | 0.0 | 0.0 | 0.0 | 2.3 | 0.8 | 0.0 |
| 42.8 | A | 0.0 | 0.0 | 0.0 | 0.0 | 0.4 | 0.0 |
| 43.4 | A | 3.8 | 6.3 | 0.6 | 0.0 | 0.0 | 1.2 |
| 43.8 | A | 1.3 | 1.1 | 0.7 | 0.3 | 0.1 | 2.0 |
| 43.9 | A | 0.0 | 0.2 | 0.0 | 9.2 | 1.3 | 0.1 |
| 44.4 | A | 0.0 | 0.0 | 0.0 | 4.3 | 0.1 | 0.0 |
| 44.7 | A | 5.4 | 1.5 | 9.9 | 0.1 | 0.0 | 0.2 |
| 45.5 | A | 18.8 | 15.5 | 15.2 | 0.0 | 0.0 | 1.8 |
| 45.9 | A | 3.4 | 0.1 | 14.5 | 0.0 | 0.0 | 0.0 |
| 46.2 | A | 0.0 | 0.0 | 0.0 | 0.2 | 2.3 | 0.0 |
| 46.9 | A | 5.0 | 0.8 | 4.4 | 0.0 | 0.0 | 0.6 |
| 48.3 | A | 0.0 | 0.0 | 0.0 | 1.4 | 0.0 | 0.0 |
| 49.2 | A | 0.0 | 0.0 | 0.0 | 0.2 | 0.2 | 0.0 |
| 50.2 | A | 8.5 | 10.8 | 0.6 | 0.0 | 0.0 | 1.0 |
| 50.8 | A | 0.0 | 0.0 | 0.0 | 12.8 | 4.5 | 0.0 |
| 51.0 | A | 6.3 | 32.4 | 2.1 | 0.0 | 0.9 | 0.5 |
| 51.0 | A | 0.6 | 2.4 | 0.1 | 2.0 | 10.0 | 0.0 |
| 51.6 | A | 0.0 | 0.3 | 0.0 | 2.0 | 6.2 | 0.0 |
| 52.1 | A | 0.0 | 0.5 | 0.0 | 6.9 | 3.5 | 0.0 |
| 52.3 | A | 0.3 | 5.9 | 0.0 | 0.6 | 0.0 | 0.2 |
| 53.5 | A | 0.0 | 0.0 | 0.0 | 0.4 | 0.8 | 0.0 |
| 53.8 | A | 1.3 | 2.6 | 0.5 | 0.0 | 0.0 | 2.1 |
| 54.5 | A | 17.4 | 1.1 | 6.1 | 0.0 | 0.0 | 1.9 |
| 56.3 | A | 0.0 | 0.1 | 0.5 | 0.0 | 0.0 | 0.0 |
| 57.3 | A | 0.0 | 0.0 | 0.0 | 0.8 | 1.8 | 0.0 |
| 58.7 | A | 0.0 | 0.0 | 0.0 | 0.0 | 0.2 | 0.0 |
| 59.6 | A | 0.0 | 0.0 | 0.0 | 0.4 | 1.1 | 0.0 |
| 60.2 | A | 0.0 | 0.6 | 8.8 | 0.0 | 0.0 | 1.1 |
| 61.6 | A | 0.0 | 0.0 | 0.0 | 1.8 | 2.0 | 0.0 |
| 62.1 | A | 1.6 | 0.1 | 5.2 | 0.0 | 0.0 | 0.0 |
| 62.7 | A | 0.2 | 0.0 | 0.2 | 2.3 | 0.9 | 0.0 |
| 62.8 | A | 0.3 | 0.0 | 0.4 | 1.0 | 0.3 | 0.0 |
| 63.2 | A | 0.4 | 3.7 | 0.1 | 0.0 | 0.0 | 0.2 |
| 64.2 | A | 0.0 | 0.0 | 0.0 | 1.1 | 11.5 | 0.0 |
| 65.9 | A | 0.0 | 0.0 | 0.0 | 0.0 | 0.1 | 0.0 |
| 67.2 | A | 5.9 | 9.3 | 6.1 | 0.0 | 0.0 | 0.5 |
| 67.9 | A | 0.2 | 0.2 | 0.0 | 9.5 | 1.9 | 0.0 |
| 68.2 | A | 14.6 | 17.5 | 1.5 | 0.1 | 0.0 | 0.7 |
| 68.5 | A | 0.0 | 0.0 | 0.0 | 1.0 | 2.5 | 0.0 |
| 69.2 | A | 0.0 | 0.0 | 0.0 | 0.3 | 0.2 | 0.1 |
| 69.3 | A | 0.0 | 0.0 | 0.0 | 4.9 | 3.5 | 0.0 |
| 71.4 | A | 3.9 | 3.6 | 2.6 | 0.0 | 0.0 | 0.8 |
| 71.8 | A | 0.5 | 0.4 | 3.2 | 0.0 | 0.0 | 0.0 |
| 73.1 | A | 0.0 | 0.0 | 0.0 | 0.5 | 0.1 | 0.0 |
| 73.2 | A | 0.8 | 3.5 | 0.2 | 0.0 | 0.0 | 2.2 |
| 73.5 | A | 0.0 | 0.0 | 0.0 | 0.2 | 2.4 | 0.0 |
| 73.8 | A | 0.0 | 0.3 | 0.2 | 0.0 | 0.0 | 0.9 |
| 74.3 | A | 0.1 | 0.2 | 0.2 | 0.0 | 0.0 | 0.0 |
| 75.2 | A | 0.0 | 0.0 | 0.0 | 1.2 | 0.1 | 0.0 |
| 77.3 | A | 0.5 | 0.2 | 3.2 | 0.0 | 0.0 | 0.0 |
| 78.9 | A | 1.1 | 2.0 | 0.4 | 0.0 | 0.0 | 0.0 |
| 82.8 | A | 0.0 | 0.0 | 0.0 | 0.4 | 0.4 | 0.0 |
| 86.6 | A | 0.0 | 0.1 | 0.3 | 0.0 | 0.0 | 0.0 |
| 98.5 | A | 100.0 | 66.3 | 23.3 | 0.0 | 0.0 | 27.4 |
| 116.1 | A | 16.0 | 27.8 | 15.6 | 0.0 | 0.0 | 0.1 |
| 116.2 | A | 0.1 | 0.2 | 0.1 | 0.0 | 0.0 | 0.0 |
| 118.9 | A | 0.0 | 0.0 | 0.0 | 0.1 | 0.2 | 0.0 |
| 119.4 | A | 11.2 | 2.5 | 6.9 | 0.0 | 0.0 | 0.3 |
| 135.9 | A | 0.0 | 0.0 | 0.0 | 0.1 | 0.1 | 0.0 |
| 189.6 | A | 0.5 | 1.3 | 4.2 | 0.0 | 0.0 | 0.2 |
| 229.2 | A | 0.0 | 0.0 | 0.0 | 0.4 | 0.1 | 0.0 |
| 231.1 | A | 0.1 | 0.1 | 0.0 | 0.0 | 0.0 | 0.0 |
| 231.6 | A | 0.0 | 0.0 | 0.0 | 0.1 | 0.0 | 0.0 |
| 237.2 | A | 0.4 | 0.0 | 0.0 | 0.0 | 0.0 | 0.0 |
| 248.7 | A | 0.0 | 0.0 | 0.0 | 0.2 | 0.0 | 0.0 |
| 251.1 | A | 0.5 | 0.1 | 1.6 | 0.0 | 0.0 | 0.6 |
| 254.0 | A | 0.0 | 0.0 | 0.0 | 0.1 | 0.1 | 0.0 |
| 258.9 | A | 0.4 | 3.7 | 1.3 | 0.0 | 0.0 | 0.0 |
| 277.1 | A | 0.0 | 1.1 | 0.2 | 0.0 | 0.0 | 0.1 |
| 277.5 | A | 0.0 | 0.0 | 0.0 | 0.0 | 0.0 | 0.0 |
| 283.5 | A | 0.8 | 0.8 | 0.0 | 0.0 | 0.0 | 0.0 |
| 283.9 | A | 0.0 | 0.0 | 0.0 | 0.4 | 0.1 | 0.0 |

The polar modes' values are for transverse waves, and a geometry that makes a longitudinal or an oblique wave would shift them.

The Raman tensors are static ones, which hold for a laser well below the crystal's electronic transitions. On its k-mesh, r²SCAN+rVV10 gives 2.60 eV for both the gap and the smallest direct gap. The r²SCAN run for the field gives a gap of 2.54 eV on its own mesh. The laser's 2.33 eV is 0.21 eV below the smallest calculated gap, where the approach to resonance can already strengthen some lines more than others.

These gaps are only a guide to where absorption starts, since semilocal functionals tend to make gaps too small, a k-mesh can miss the band edges, and excitons are left out. The modes' frequencies and symmetries don't depend on the laser, but the strengths are those of scattering far from resonance, and a spectrum measured with this laser may have different ones.

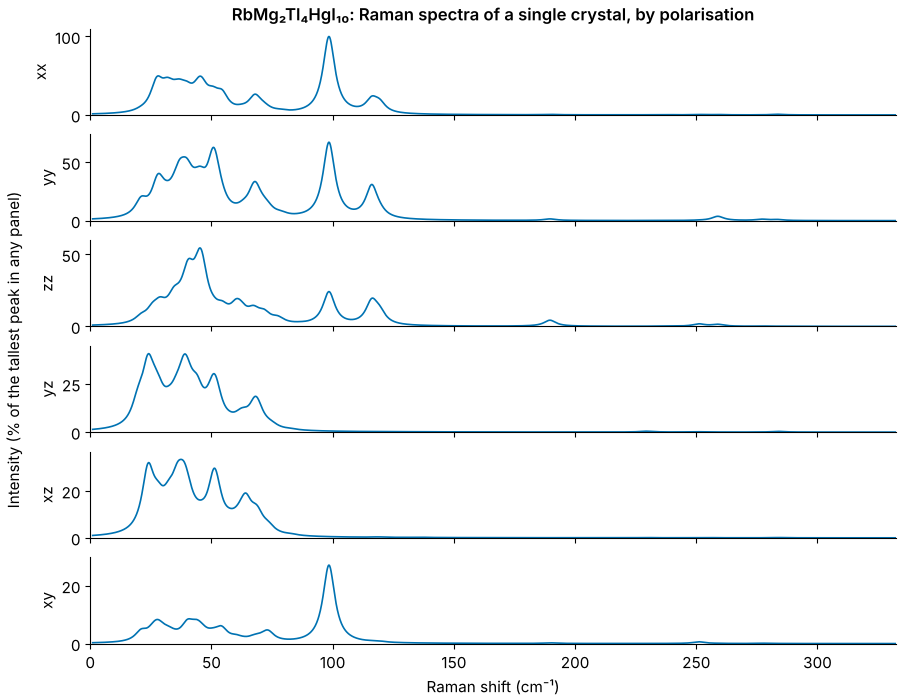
The Raman spectra of a single crystal of ordering F1-2 (P1) at 532 nm and 300 K, with resonance left out. Each panel's two letters are the Cartesian axes along which the incoming and the scattered light are polarised, and each has its own scale. Lines are drawn 6 cm⁻¹ wide.

Further known sources of error: the mesh of k-points or wave vectors.
